# Polymorphs under pressure: LiGaPdI4, polymorph S1

DFT here is VASP in r²SCAN+rVV10.

The nominal charges in LiGaPdI4 are Li +1, Ga +1, Pd +2 and I -1.

## The polymorphs of LiGaPdI4 under pressure

Pressure favours the denser polymorph, since its free energy rises at a rate equal to its volume. All are counted from S1, which has the lowest free energy at 300 K among those calculated in DFT, though it need not have the lowest static energy. To first order, one that lies ΔF above it and differs in volume by ΔV overtakes it at P = −ΔF/ΔV, where one GPa times one Å³ is 6.2415 meV. The static energy ΔE gives a second estimate, without vibrations or the orderings' entropy.

No new runs are needed for this. A static energy is that of the polymorph's lowest state, as it was relaxed for the ranking in r²SCAN+rVV10, with no spin–orbit coupling, and a volume is the mean over its states by their shares at 300 K. The free energies are those of the polymorphs' ranking, which adds the learned potential's harmonic vibrations and the orderings' entropy to DFT's energies. A relaxation settles a volume only roughly, so a ΔV within a chosen 0.5%, here 0.154 Å³/atom, is taken to leave the crossing unresolved.

| polymorph | volume (Å³/atom) | ΔV (Å³/atom) | ΔF at 300 K (meV/atom) | static ΔE (meV/atom) | crossing at 300 K (GPa) | static crossing (GPa) |
| --- | --- | --- | --- | --- | --- | --- |
| S1 | 30.765 | 0.000 | 0.00 | 0.00 | — | — |
| F3 | 31.042 | +0.277 | +3.15 | +5.16 | none | none |
| F2-1 | 30.784 | +0.019 | +3.37 | +3.98 | unresolved | unresolved |
| S41 | 30.937 | +0.172 | +4.05 | +5.51 | none | none |
| S77 | 30.923 | +0.158 | +4.82 | +6.09 | none | none |
| S258 | 31.285 | +0.520 | +5.64 | +10.26 | none | none |
| F2 | 30.770 | +0.005 | +7.50 | +8.11 | unresolved | unresolved |
| S297 | 31.506 | +0.741 | +8.73 | +13.21 | none | none |
| S250 | 32.700 | +1.935 | +9.28 | +12.93 | none | none |
| S306 | 32.461 | +1.696 | +9.49 | +14.10 | none | none |
| S589 | 31.272 | +0.507 | +12.00 | +19.35 | none | none |
| S622 | 31.226 | +0.461 | +13.75 | +20.46 | none | none |
| S16 | 30.528 | -0.237 | +14.17 | +13.02 | above 3.9 | above 3.9 |
| S251 | 31.411 | +0.646 | +15.43 | +16.60 | none | none |

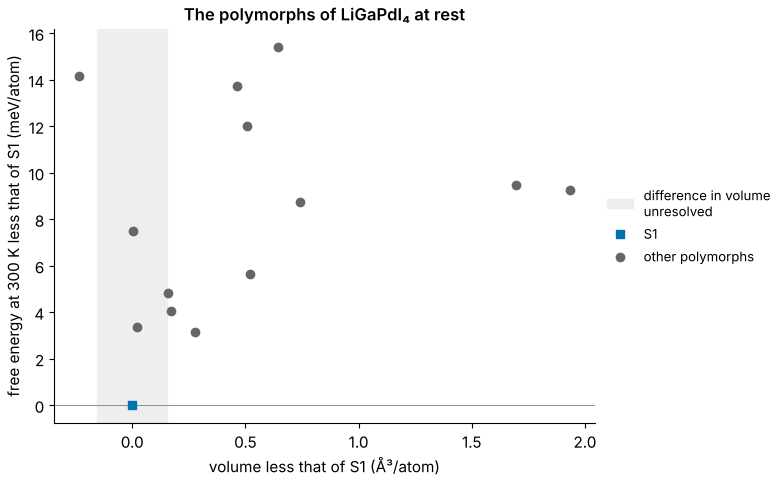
Each polymorph's free energy at 300 K against its static volume, both counted from those of S1. Pressure favours the points to the left.

First order neglects that two polymorphs may compress differently, so it holds only at a pressure that is small beside the bulk modulus. That of S1 is 19.5 GPa, and the order is followed to a fifth of it, 3.9 GPa. No polymorph that is more than 0.5% denser overtakes S1 at 300 K up to 3.9 GPa.

### How far to trust it

The thermal terms are the learned potential's and harmonic, which is poor for a polymorph with soft modes, and nothing here measures their error. The volumes are static ones at rest, so thermal expansion is left out. Only polymorphs that were calculated in DFT are compared, so a denser one that is high at rest would be missed, and so would decomposition into other compounds.
